# Charges and bonding: TaVAu2O6, polymorph F2

The nominal charges in TaVAu2O6 are Ta +5, V +5, Au +1 and O -2.

Values are for ordering F2-1 (C2/m) alone. It stands for 100% of this polymorph's weight at 300 K, which includes any orderings that have no DFT of their own.

Bader's analysis divides space at the surfaces across which the electron density has no gradient, so that each nucleus has a basin. The basins were found in the density of all electrons, rebuilt from the projector-augmented waves, with the weights of Yu and Trinkle in critic2. The smooth valence density was then added up in them, since a grid can't resolve the cusps at the nuclei.

The cell has 20 atoms, and these vectors in Å, which fix the axes x, y and z and all fractional coordinates: a₁ = (1.1640, 0.0000, -5.1758); a₂ = (0.0000, -5.7885, 0.0000); a₃ = (-8.8859, 2.8942, -0.0313). The density is that of r²SCAN+rVV10 in VASP at 600 eV, on a 5×4×3 mesh of k-points, and is tabulated on a grid of 80×90×144 points.

```
       N       E                     dE             d eps       ncg     rms          rms(c)
DAV:   1    -0.442880721864E+03   -0.44288E+03   -0.15929E+01 13312   0.739E+01    0.537E+01
DAV:   2    -0.442091778801E+03    0.78894E+00   -0.10826E+01 12400   0.764E+01    0.405E+01
DAV:   3    -0.442246222057E+03   -0.15444E+00   -0.19255E+01 13016   0.111E+02    0.289E+01
DAV:   4    -0.439357505840E+03    0.28887E+01   -0.30481E+00 13712   0.333E+01    0.462E+00
DAV:   5    -0.439214238954E+03    0.14327E+00   -0.82379E-01 13392   0.145E+01    0.280E+00
DAV:   6    -0.439217494787E+03   -0.32558E-02   -0.16646E-01 13728   0.393E+00    0.805E-01
DAV:   7    -0.439218643360E+03   -0.11486E-02   -0.15970E-02 14368   0.115E+00    0.771E-01
DAV:   8    -0.439218603522E+03    0.39838E-04   -0.52003E-03 14232   0.799E-01    0.249E-01
DAV:   9    -0.439218853241E+03   -0.24972E-03   -0.15065E-03 13320   0.488E-01    0.124E-01
DAV:  10    -0.439218756152E+03    0.97089E-04   -0.57932E-04 12792   0.309E-01    0.430E-02
DAV:  11    -0.439218778886E+03   -0.22734E-04   -0.13757E-04 11600   0.972E-02    0.303E-02
DAV:  12    -0.439218778391E+03    0.49492E-06   -0.57127E-05  8552   0.108E-01
   1 F= -.43921878E+03 E0= -.43921878E+03  d E =-.539277E-44
```

This is critic2's table, with the atoms in order of atomic number. Volumes are in bohr³, each of 0.14818 Å³. The last column has the valence electrons in each basin, and the columns cp, ncp and mult, which label the sites, aren't used. Nor are Pop and Lap, the sums of the whole density and its Laplacian, which the cusps spoil.

```
* Integrated atomic properties
# Integrable properties 1 to 4
# Id   cp   ncp   Name  Z   mult     Volume            Pop             Lap          electrons
  1    1    1      O    8   --   8.43430555E+01  9.04978933E+00  2.09387230E+00  7.06415162E+00
  2    2    2      O    8   --   8.95427303E+01  9.00541965E+00 -6.75089950E+02  6.99322939E+00
  3    3    3      O    8   --   9.49809447E+01  9.44433726E+00 -4.57895133E+01  7.16600610E+00
  4    4    3      O    8   --   9.45235589E+01  9.44093120E+00 -5.34633223E+02  7.16261301E+00
  5    5    4      O    8   --   9.37510464E+01  9.00081743E+00  6.15460477E-01  7.00690970E+00
  6    6    4      O    8   --   9.37510273E+01  9.00079381E+00  6.13694236E-01  7.00690937E+00
  7    7    1      O    8   --   8.43430603E+01  9.04976208E+00  2.09184830E+00  7.06415179E+00
  8    8    1      O    8   --   8.46094087E+01  9.06024083E+00 -8.70000609E-01  7.06633539E+00
  9    9    1      O    8   --   8.46093899E+01  9.06027174E+00 -8.71918552E-01  7.06633476E+00
  10   10   5      O    8   --   8.68785298E+01  8.82364645E+00  4.55491598E+02  6.85564571E+00
  11   11   2      O    8   --   8.95427820E+01  9.00537180E+00 -6.75094966E+02  6.99323206E+00
  12   12   5      O    8   --   8.68785293E+01  8.82363733E+00  4.55490224E+02  6.85564570E+00
  13   13   6      V    23  --   5.16562182E+01  2.10804339E+01 -2.56461035E+00  1.07880581E+01
  14   14   6      V    23  --   5.16562154E+01  2.10824518E+01 -2.56702599E+00  1.07880577E+01
  15   15   7      Ta   73  --   6.45647333E+01  7.29926120E+01 -1.57928841E+01  1.00472950E+01
  16   16   7      Ta   73  --   6.45647388E+01  7.30029675E+01 -1.57929350E+01  1.00472957E+01
  17   17   8      Au   79  --   1.23514434E+02  3.63548465E+03  3.37030613E+03  1.84360535E+01
  18   18   9      Au   79  --   1.23142738E+02  3.63550721E+03 -1.98303299E+03  1.84787466E+01
  19   19   10     Au   79  --   1.25569758E+02  8.45859194E+01 -1.67301417E+02  1.85566651E+01
  20   20   10     Au   79  --   1.25569758E+02  8.45798045E+01 -1.67301390E+02  1.85566651E+01
------------------------------------------------------------------------------------------------
  Sum                            1.79799266E+03  7.73708107E+03 -1.12510747E-08  2.00000001E+02
```

critic2 took 3.2 s, reading the grids included, with 16 threads (AMD EPYC).

The basins hold 200.000 of the cell's 200 valence electrons, and fill 266.44 of its 266.44 Å³. An atom's charge is the valence count that the calculation gives it, less the electrons N in its basin. Its radius is that of a sphere of the basin's volume.

| Site | Atoms | Fractional position | Valence | N | Charge (e) | Volume (Å³) | Radius (Å) |
| --- | --- | --- | --- | --- | --- | --- | --- |
| Ta | 2 | 0.835 0.688 0.376 | 13 | 10.047 | +2.953 | 9.57 | 1.32 |
| V | 2 | 0.436 0.153 0.307 | 13 | 10.788 | +2.212 | 7.65 | 1.22 |
| Au1 | 1 | 0.000 0.500 0.000 | 19 | 18.436 | +0.564 | 18.30 | 1.63 |
| Au2 | 1 | 0.000 0.000 0.000 | 19 | 18.479 | +0.521 | 18.25 | 1.63 |
| Au3 | 2 | 0.500 0.747 0.000 | 19 | 18.557 | +0.443 | 18.61 | 1.64 |
| O1 | 4 | 0.422 0.625 0.755 | 6 | 7.065 | -1.065 | 12.52 | 1.44 |
| O2 | 2 | 0.984 0.388 0.775 | 6 | 6.993 | -0.993 | 13.27 | 1.47 |
| O3 | 2 | 0.000 0.500 0.500 | 6 | 7.164 | -1.164 | 14.04 | 1.50 |
| O4 | 2 | 0.462 0.249 0.498 | 6 | 7.007 | -1.007 | 13.89 | 1.49 |
| O5 | 2 | 0.881 0.885 0.769 | 6 | 6.856 | -0.856 | 12.87 | 1.45 |

For an error bar the charges were found again in r²SCAN with lighter settings: 500 eV, a 3×3×2 mesh, a grid of 64×72×120 points and no rVV10.

```
* Integrated atomic properties
# Integrable properties 1 to 4
# Id   cp   ncp   Name  Z   mult     Volume            Pop             Lap          electrons
  1    1    1      O    8   --   8.42634775E+01  9.09515657E+00 -5.36434557E+00  7.06204724E+00
  2    2    2      O    8   --   8.95754323E+01  9.31272567E+00  1.78034506E+03  6.99292003E+00
  3    3    3      O    8   --   9.48416393E+01  9.76050255E+00 -1.14811835E+02  7.16342994E+00
  4    4    3      O    8   --   9.43088321E+01  9.75648884E+00  1.45366589E+03  7.15942909E+00
  5    5    4      O    8   --   9.36641472E+01  8.98515000E+00 -1.69002076E+00  7.00212744E+00
  6    6    4      O    8   --   9.36641286E+01  8.98511097E+00 -1.68460844E+00  7.00212715E+00
  7    7    1      O    8   --   8.42634826E+01  9.09510011E+00 -5.37168886E+00  7.06204743E+00
  8    8    1      O    8   --   8.45768679E+01  9.04060750E+00  1.12980876E+01  7.06454443E+00
  9    9    1      O    8   --   8.45768490E+01  9.04059887E+00  1.12968284E+01  7.06454379E+00
  10   10   5      O    8   --   8.68724953E+01  8.78165060E+00 -1.37432334E+03  6.85235099E+00
  11   11   2      O    8   --   8.95754844E+01  9.31300945E+00  1.78035793E+03  6.99292272E+00
  12   12   5      O    8   --   8.68724945E+01  8.78167047E+00 -1.37431239E+03  6.85235098E+00
  13   13   6      V    23  --   5.20524137E+01  2.55612597E+01  8.32655848E+00  1.08050923E+01
  14   14   6      V    23  --   5.20524105E+01  2.55530751E+01  8.31743477E+00  1.08050919E+01
  15   15   7      Ta   73  --   6.48804981E+01  6.31977903E+01 -1.11273387E+01  1.00526154E+01
  16   16   7      Ta   73  --   6.48805039E+01  6.31980153E+01 -1.11247492E+01  1.00526161E+01
  17   17   8      Au   79  --   1.23328026E+02  6.75436110E+03 -5.59680758E+03  1.84330809E+01
  18   18   9      Au   79  --   1.22936813E+02  6.75436425E+03  6.08761416E+02  1.84755501E+01
  19   19   10     Au   79  --   1.25403330E+02  9.97725944E+01  1.41714244E+03  1.85525566E+01
  20   20   10     Au   79  --   1.25403330E+02  9.97900886E+01  1.41710626E+03  1.85525566E+01
------------------------------------------------------------------------------------------------
  Sum                            1.79799266E+03  1.39957459E+04 -1.00455964E-08  2.00000001E+02
```

critic2 took 2.7 s, reading the grids included, with 16 threads (Intel(R) Xeon(R) Processor).

Then they were found with those settings in the hybrid HSE06.

```
       N       E                     dE             d eps       ncg     rms          rms(c)
DAV:   1    -0.181698307776E+03   -0.18170E+03   -0.49016E+00  4280   0.264E+01    0.112E+02
DAV:   2    -0.181588023321E+03    0.11028E+00   -0.59496E-01  4496   0.106E+01    0.119E+02
DAV:   3    -0.181618226390E+03   -0.30203E-01   -0.19125E-01  4632   0.473E+00    0.120E+02
DAV:   4    -0.181606159222E+03    0.12067E-01   -0.40209E-02  4416   0.234E+00    0.103E+02
DAV:   5    -0.181609975828E+03   -0.38166E-02   -0.17738E-02  4272   0.112E+00    0.874E+01
DAV:   6    -0.181610107766E+03   -0.13194E-03   -0.32584E-03  2840   0.792E-01    0.693E+01
DAV:   7    -0.181610955279E+03   -0.84751E-03   -0.23580E-03  2536   0.468E-01    0.556E+01
DAV:   8    -0.181611479984E+03   -0.52471E-03   -0.11759E-03  2040   0.443E-01    0.436E+01
DAV:   9    -0.181611985120E+03   -0.50514E-03   -0.21117E-03  2696   0.286E-01    0.380E+01
DAV:  10    -0.181612300855E+03   -0.31573E-03   -0.50336E-04  1920   0.267E-01    0.296E+01
DAV:  11    -0.181612495248E+03   -0.19439E-03   -0.33110E-04  1776   0.204E-01    0.229E+01
DAV:  12    -0.181612621615E+03   -0.12637E-03   -0.23590E-04  1680   0.227E-01    0.176E+01
DAV:  13    -0.181612707318E+03   -0.85703E-04   -0.21294E-04  1680   0.198E-01    0.137E+01
DAV:  14    -0.181612765394E+03   -0.58076E-04   -0.19197E-04  1648   0.210E-01
   1 F= -.18161277E+03 E0= -.18161277E+03  d E =-.327209E-18
```

```
* Integrated atomic properties
# Integrable properties 1 to 4
# Id   cp   ncp   Name  Z   mult     Volume            Pop             Lap          electrons
  1    1    1      O    8   --   8.45572375E+01  9.11883891E+00 -1.00267077E+01  7.08556246E+00
  2    2    2      O    8   --   8.99578063E+01  9.33447236E+00  1.82307440E+03  7.01460239E+00
  3    3    3      O    8   --   9.50298539E+01  9.78231943E+00 -9.35374465E+01  7.18525721E+00
  4    4    3      O    8   --   9.44727376E+01  9.77823128E+00  1.83766877E+03  7.18117651E+00
  5    5    4      O    8   --   9.37640478E+01  9.00429577E+00 -2.40382696E+00  7.02155152E+00
  6    6    4      O    8   --   9.37640179E+01  9.00425530E+00 -2.39871329E+00  7.02154792E+00
  7    7    1      O    8   --   8.45571807E+01  9.11878088E+00 -1.00351724E+01  7.08556024E+00
  8    8    1      O    8   --   8.48782014E+01  9.06436558E+00  1.20461424E+01  7.08810455E+00
  9    9    1      O    8   --   8.48782439E+01  9.06435715E+00  1.20397738E+01  7.08810404E+00
  10   10   5      O    8   --   8.70775608E+01  8.79747868E+00 -1.61341228E+03  6.86836652E+00
  11   11   2      O    8   --   8.99578411E+01  9.33475397E+00  1.82303760E+03  7.01460008E+00
  12   12   5      O    8   --   8.70775058E+01  8.79749990E+00 -1.61362215E+03  6.86836974E+00
  13   13   6      V    23  --   5.15469329E+01  2.54919994E+01  7.05543909E+00  1.07349980E+01
  14   14   6      V    23  --   5.15469560E+01  2.54838153E+01  7.04715764E+00  1.07349976E+01
  15   15   7      Ta   73  --   6.44904033E+01  6.31498764E+01 -1.04493385E+00  1.00049121E+01
  16   16   7      Ta   73  --   6.44903730E+01  6.31500956E+01 -1.02956979E+00  1.00049081E+01
  17   17   8      Au   79  --   1.23258737E+02  6.75432130E+03 -5.51268222E+03  1.84362824E+01
  18   18   9      Au   79  --   1.22755880E+02  6.75431639E+03  6.56556862E+02  1.84758153E+01
  19   19   10     Au   79  --   1.24965565E+02  9.97615155E+01  1.34086706E+03  1.85426423E+01
  20   20   10     Au   79  --   1.24965573E+02  9.97790101E+01  1.34079981E+03  1.85426421E+01
------------------------------------------------------------------------------------------------
  Sum                            1.79799266E+03  1.39956536E+04 -2.97222869E-09  2.00000001E+02
```

The error bar is the root of the sum of the squares of the two changes in each element's mean. It covers the settings and the choice between these two functionals, and not the choice of how to divide space.

| Element | First run (e) | Lighter settings (e) | HSE06 (e) | ± |
| --- | --- | --- | --- | --- |
| Ta | +2.953 | +2.947 | +2.995 | 0.048 |
| V | +2.212 | +2.195 | +2.265 | 0.072 |
| Au | +0.493 | +0.497 | +0.501 | 0.005 |
| O | -1.025 | -1.023 | -1.044 | 0.021 |

Hirshfeld's rule divides space otherwise. It shares the density at each point among the atoms in proportion to their free, neutral densities, and usually gives smaller charges. Here it was applied to the smooth valence density of the first run.

```
* Integrated atomic properties
# Integrable properties 1 to 4
# Id   cp   ncp   Name  Z   mult     Volume            Pop             Lap          electrons
  1    1    1      O    8   --   5.52151952E+01  8.27727354E+00 -2.05725098E+00  6.28969026E+00
  2    2    2      O    8   --   6.07041316E+01  8.31298112E+00 -1.57549612E+00  6.28855392E+00
  3    3    3      O    8   --   5.74485675E+01  8.56934856E+00 -2.74681858E+00  6.27750041E+00
  4    4    3      O    8   --   5.74485586E+01  8.56935042E+00 -2.74583885E+00  6.27750026E+00
  5    5    4      O    8   --   6.02487962E+01  8.26229890E+00 -1.97677604E+00  6.26732980E+00
  6    6    4      O    8   --   6.02487962E+01  8.26229621E+00 -1.97718631E+00  6.26735066E+00
  7    7    1      O    8   --   5.52151952E+01  8.27724950E+00 -2.05722428E+00  6.28969359E+00
  8    8    1      O    8   --   5.52151307E+01  8.28553665E+00 -2.06171166E+00  6.28968617E+00
  9    9    1      O    8   --   5.52151307E+01  8.28557097E+00 -2.06251192E+00  6.28968915E+00
  10   10   5      O    8   --   6.13762441E+01  8.23206201E+00 -1.32947243E+00  6.26424531E+00
  11   11   2      O    8   --   6.07041316E+01  8.31293479E+00 -1.57520797E+00  6.28855735E+00
  12   12   5      O    8   --   6.13762441E+01  8.23203672E+00 -1.32854788E+00  6.26422913E+00
  13   13   6      V    23  --   1.29630925E+02  2.28034975E+01  4.63157529E+00  1.24975717E+01
  14   14   6      V    23  --   1.29630925E+02  2.28055159E+01  4.63140127E+00  1.24975719E+01
  15   15   7      Ta   73  --   1.55212322E+02  7.52257954E+01  6.56789252E+00  1.23167192E+01
  16   16   7      Ta   73  --   1.55212322E+02  7.52361552E+01  6.56802063E+00  1.23167241E+01
  17   17   8      Au   79  --   1.33275065E+02  3.63580052E+03  2.02042783E-02  1.87555980E+01
  18   18   9      Au   79  --   1.31686079E+02  3.63577139E+03 -2.08115033E-01  1.87477715E+01
  19   19   10     Au   79  --   1.31464449E+02  8.47826836E+01  6.41564746E-01  1.87570093E+01
  20   20   10     Au   79  --   1.31464449E+02  8.47765690E+01  6.41499417E-01  1.87570096E+01
------------------------------------------------------------------------------------------------
  Sum                            1.79799266E+03  7.73708107E+03  9.41960756E-08  2.00000001E+02
```

critic2 took 8.7 s, reading the grids included, with 16 threads (AMD EPYC).

| Element | Valence | Mean N | Hirshfeld charge (e) | Bader charge (e) |
| --- | --- | --- | --- | --- |
| Ta | 13 | 12.317 | +0.683 | +2.953 |
| V | 13 | 12.498 | +0.502 | +2.212 |
| Au | 19 | 18.754 | +0.246 | +0.493 |
| O | 6 | 6.280 | -0.280 | -1.025 |

The nominal charges are oxidation states that were assumed with the composition, and not calculated, so they need not be this structure's. Against them the mean Bader charges are Ta +2.95 for +5 (59%), V +2.21 for +5 (44%), Au +0.49 for +1 (49%) and O -1.03 for -2 (51%).

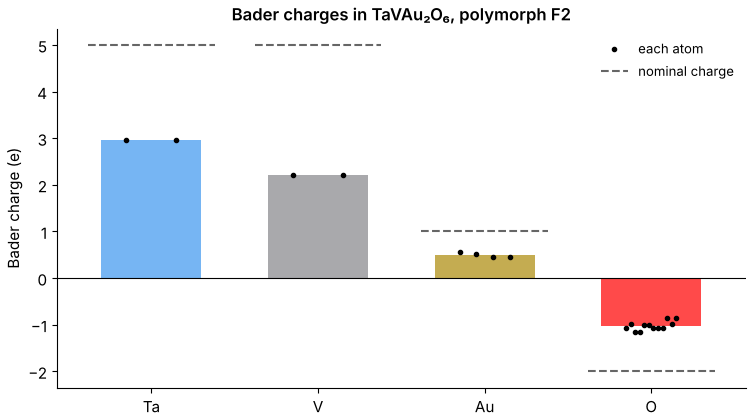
The Bader charge of each atom (dots) and each element's mean (bars), with the assumed nominal charges (dashed).

Neighbours are pairs with no third atom in the sphere that they span, and within 1.2 times either atom's nearest distance, with each distance scaled by the two covalent radii. A contact with under a fifth of the density of the densest one between the same elements is left out, as is one whose line dips twice. Along each pair's straight line the density of all electrons was interpolated, and its least value found. That lies close to the bond critical point of an unbent bond. It is low where closed shells touch, and higher where electrons are shared. Its place divides the distance into two radii.

| Pair | Distance (Å) | In the cell | Least density (e/Å³) | First radius (Å) | Second radius (Å) |
| --- | --- | --- | --- | --- | --- |
| V–O5 | 1.670 | 2 | 1.529 | 0.85 | 0.82 |
| V–O4 | 1.674 | 2 | 1.491 | 0.85 | 0.82 |
| V–O1 | 1.786 | 4 | 1.103 | 0.91 | 0.88 |
| Ta–O2 | 1.814 | 2 | 1.327 | 0.96 | 0.85 |
| Ta–O3 | 1.912 | 4 | 1.035 | 1.01 | 0.90 |
| Ta–O4 | 2.121 | 2 | 0.618 | 1.10 | 1.02 |
| Ta–O1 | 2.138 | 4 | 0.592 | 1.11 | 1.03 |
| Au1–O2 | 1.978 | 2 | 0.893 | 1.05 | 0.93 |
| Au2–O5 | 2.009 | 2 | 0.837 | 1.08 | 0.92 |
| Au3–O1 | 2.130 | 4 | 0.636 | 1.13 | 1.00 |
| Au3–Au3 | 2.864 | 1 | 0.288 | 1.43 | 1.43 |
| Au1–Au2 | 2.894 | 2 | 0.273 | 1.45 | 1.45 |
| Au3–Au3 | 2.925 | 1 | 0.261 | 1.46 | 1.46 |
| Au1–Au3 | 3.014 | 4 | 0.216 | 1.51 | 1.51 |
| Au2–Au3 | 3.029 | 4 | 0.213 | 1.51 | 1.51 |

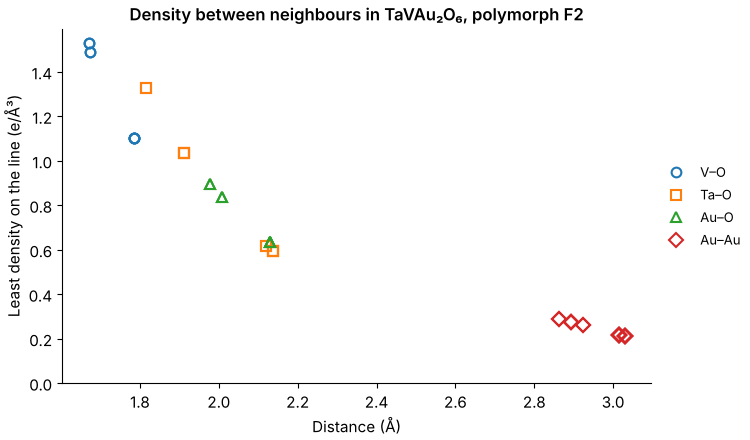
The least electron density on the straight line between each pair of neighbours, against their distance.

This is the density in e/Å³ along the densest contact of each pair of elements, against the share of the way from the first atom to the second.

| Share | V–O, 1.67 Å | Ta–O, 1.81 Å | Au–O, 1.98 Å | Au–Au, 2.86 Å |
| --- | --- | --- | --- | --- |
| 0.15 | 22.4 | 132 | 86.1 | 19.3 |
| 0.20 | 12.8 | 41.1 | 25.5 | 8.18 |
| 0.25 | 9.55 | 16 | 12.6 | 3.59 |
| 0.30 | 6.34 | 8.24 | 6.74 | 1.64 |
| 0.35 | 3.94 | 4.7 | 3.58 | 0.824 |
| 0.40 | 2.51 | 2.79 | 1.98 | 0.473 |
| 0.45 | 1.79 | 1.81 | 1.23 | 0.327 |
| 0.50 | 1.54 | 1.39 | 0.938 | 0.288 |
| 0.55 | 1.6 | 1.34 | 0.905 | 0.327 |
| 0.60 | 1.93 | 1.57 | 1.07 | 0.473 |
| 0.65 | 2.5 | 2.05 | 1.44 | 0.824 |
| 0.70 | 3.36 | 2.82 | 2.07 | 1.64 |
| 0.75 | 4.53 | 3.95 | 3.06 | 3.59 |
| 0.80 | 5.96 | 5.42 | 4.45 | 8.18 |
| 0.85 | 8.05 | 7.28 | 6.2 | 19.3 |

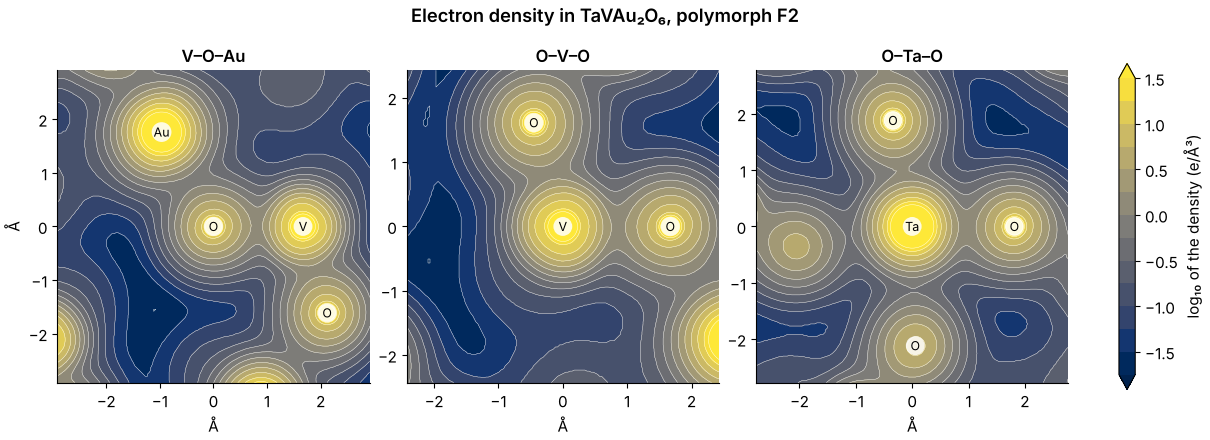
The density of all electrons in planes through V–O–Au, O–V–O and O–Ta–O, with contours a quarter of a decade apart. Atoms within 0.35 Å of a plane are labelled.

The electron localisation function, ELF, is near 1 where electrons pair, 0.5 in a uniform gas, and near 0 between closed shells. It was found from the smooth valence orbitals on a grid of 32×36×56 points, so it is only qualitative near a nucleus, and means nothing inside the cores. These are its values along the same lines.

| Share | V–O | Ta–O | Au–O | Au–Au |
| --- | --- | --- | --- | --- |
| 0.25 | 0.73 | 0.84 | 0.59 | 0.54 |
| 0.30 | 0.70 | 0.81 | 0.52 | 0.45 |
| 0.35 | 0.59 | 0.72 | 0.41 | 0.36 |
| 0.40 | 0.44 | 0.54 | 0.29 | 0.28 |
| 0.45 | 0.32 | 0.34 | 0.20 | 0.22 |
| 0.50 | 0.32 | 0.27 | 0.19 | 0.19 |
| 0.55 | 0.48 | 0.36 | 0.30 | 0.22 |
| 0.60 | 0.66 | 0.56 | 0.55 | 0.28 |
| 0.65 | 0.77 | 0.73 | 0.76 | 0.36 |
| 0.70 | 0.80 | 0.80 | 0.82 | 0.45 |
| 0.75 | 0.77 | 0.78 | 0.81 | 0.54 |

| Pair | Mean ELF where the density is least |
| --- | --- |
| V–O | 0.32 |
| Ta–O | 0.25 |
| Au–O | 0.22 |
| Au–Au | 0.16 |

Its maxima above 0.6 that lie over 0.45 Å from every nucleus mark bonding pairs, lone pairs, or the closed outer shell of an anion or a cation. One this close to a heavy atom can lie inside its core. In a void with almost no density the function is unreliable. Those over 0.5 Å beyond the nearest atom's covalent radius aren't listed. This is the highest beside each site.

| Nearest site | ELF | Fractional position | Distance (Å) | Next nearest | Its distance (Å) |
| --- | --- | --- | --- | --- | --- |
| O5 | 0.88 | 0.031 0.167 0.250 | 0.58 | V | 2.11 |
| Ta | 0.87 | 0.062 0.306 0.607 | 0.53 | O2 | 1.64 |
| O4 | 0.87 | 0.562 0.250 0.536 | 0.57 | V | 2.00 |
| O2 | 0.86 | 0.875 0.389 0.750 | 0.58 | Ta | 2.09 |
| O1 | 0.86 | 0.375 0.528 0.732 | 0.57 | Ta | 1.61 |
| O3 | 0.84 | 0.969 0.056 0.554 | 0.56 | Ta | 1.68 |
| V | 0.83 | 0.438 0.111 0.250 | 0.51 | O1 | 1.58 |
| Au1 | 0.65 | 0.938 0.500 0.036 | 0.52 | O2 | 1.64 |
| Au2 | 0.64 | 0.094 0.028 0.036 | 0.53 | O5 | 1.71 |
| Au3 | 0.64 | 0.531 0.833 0.036 | 0.51 | O1 | 1.87 |

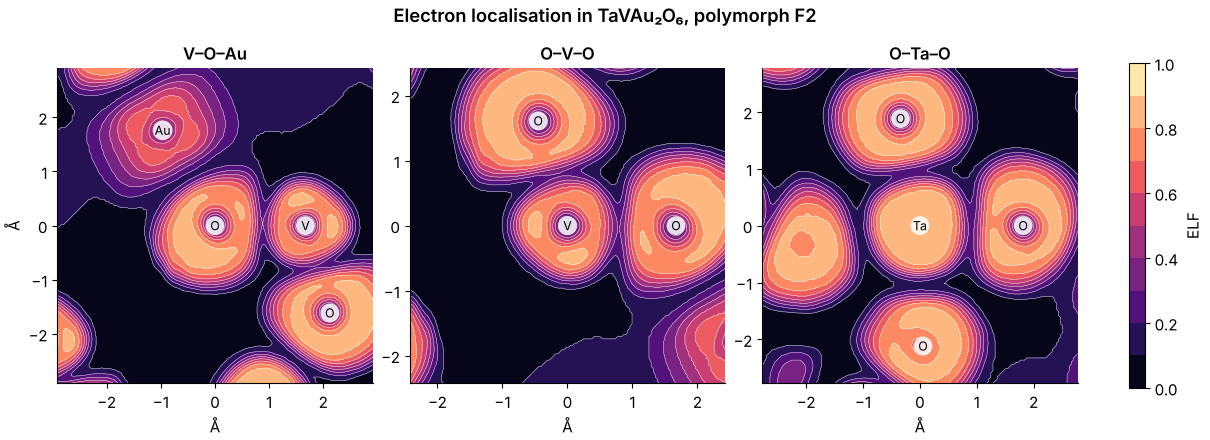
The electron localisation function of the valence electrons in planes through V–O–Au, O–V–O and O–Ta–O. Atoms within 0.35 Å of a plane are labelled, and values inside their cores mean nothing. Any specks or ragged edges where the density is low are numerical noise.

VASP averages an electron's electrostatic energy in the smooth density over a small sphere round each nucleus. Between atoms of one element, a lower energy tends to bind the core electrons more tightly. It isn't a core level, which also feels exchange and correlation, and the true shape of the atom's own shells inside its sphere. So calculated core levels can split by more or less. These are VASP's values in eV, with the atoms in order of atomic number.

```
 average (electrostatic) potential at core
       1-119.6750       2-119.0406       3-119.0665       4-119.0665       5-119.3609
       6-119.3606       7-119.6752       8-119.6753       9-119.6750      10-119.6541
      11-119.0407      12-119.6546      13-103.0038      14-103.0036      15 -96.2020
      16 -96.2018      17 -94.3585      18 -94.3777      19 -94.1984      20 -94.1984
```

| Site | Energy at the core (eV) | Below the element's mean (eV) | Madelung potential of the Bader charges (V) | Of the nominal charges (V) |
| --- | --- | --- | --- | --- |
| Ta | -96.202 | 0.00 | -29.97 | -52.74 |
| V | -103.004 | 0.00 | -24.66 | -53.06 |
| Au1 | -94.359 | +0.08 | -7.08 | -13.62 |
| Au2 | -94.378 | +0.09 | -5.46 | -10.96 |
| Au3 | -94.198 | -0.08 | -4.54 | -8.99 |
| O1 | -119.675 | +0.26 | +13.83 | +27.33 |
| O2 | -119.041 | -0.37 | +11.53 | +20.85 |
| O3 | -119.067 | -0.35 | +15.92 | +26.09 |
| O4 | -119.361 | -0.05 | +13.49 | +27.72 |
| O5 | -119.654 | +0.24 | +10.50 | +24.72 |

The Madelung potentials are Ewald sums over point charges at the other nuclei. A higher one binds electrons more tightly, but it leaves out the atom's own charge and the shapes of its neighbours, so it need not follow small shifts. Their energy, E = ½ Σ qV, is -11.52 eV per atom with the Bader charges and -42.92 with the nominal ones.
